# Raman spectra of a single crystal: K2TlAgHg2Sb6O18, polymorph F1

The nominal charges in K2TlAgHg2Sb6O18 are K +1, Tl +1, Ag +1, Hg +1, Sb +5 and O -2.

## Ordering F1-1 (P1)

It stands for 70% of the polymorph at 300 K. Its modes are its own, so what follows isn't averaged with other orderings.

The modes are from r²SCAN+rVV10, and the response to a field from r²SCAN, in our DFT code.

A single crystal shows a mode's Raman tensor entry by entry. With the laser polarised along i and the analyser along j, a line's area goes as the square of the entry ij, summed over a degenerate mode's partners, times (ν₀ − ν)⁴ (n + 1)/ν, as in a powder. The tensors are those calculated for the Raman spectrum, in the Cartesian axes of the relaxed cell, and are printed in its log.

The largest area is that of the mode at 24 cm⁻¹ (A) in the geometry xx, where the squared entry is 0.5569 Å⁴/amu. With that as 100, at 532 nm and 300 K, the areas are:

| cm⁻¹ | Symmetry | xx | yy | zz | yz | xz | xy |
| --- | --- | --- | --- | --- | --- | --- | --- |
| 24.2 | A | 100.0 | 0.2 | 0.5 | 0.0 | 43.8 | 32.4 |
| 29.8 | A | 9.7 | 3.4 | 3.0 | 9.3 | 12.3 | 2.0 |
| 32.7 | A | 3.0 | 0.8 | 12.0 | 16.2 | 0.6 | 0.5 |
| 34.2 | A | 37.6 | 8.7 | 0.0 | 6.9 | 6.7 | 7.1 |
| 38.0 | A | 0.7 | 0.9 | 0.0 | 1.5 | 1.0 | 1.1 |
| 39.2 | A | 0.3 | 6.0 | 1.1 | 7.1 | 8.1 | 0.0 |
| 39.5 | A | 1.8 | 5.5 | 16.7 | 0.0 | 0.0 | 1.5 |
| 41.6 | A | 16.1 | 1.3 | 1.7 | 3.2 | 4.0 | 5.2 |
| 45.5 | A | 1.7 | 0.0 | 2.8 | 0.1 | 0.1 | 0.0 |
| 48.2 | A | 0.7 | 3.3 | 0.9 | 1.0 | 3.5 | 0.0 |
| 48.3 | A | 3.8 | 15.1 | 17.0 | 0.6 | 0.8 | 0.1 |
| 51.0 | A | 2.2 | 1.7 | 0.3 | 0.6 | 0.0 | 0.5 |
| 54.2 | A | 20.6 | 4.8 | 0.0 | 0.1 | 0.1 | 10.0 |
| 59.1 | A | 12.6 | 1.0 | 1.3 | 6.0 | 2.7 | 3.4 |
| 61.5 | A | 0.0 | 3.9 | 3.9 | 0.2 | 0.4 | 1.4 |
| 67.3 | A | 0.2 | 1.6 | 0.0 | 0.5 | 0.0 | 0.0 |
| 67.7 | A | 3.0 | 2.3 | 0.0 | 0.7 | 0.1 | 0.5 |
| 76.1 | A | 0.1 | 5.5 | 0.9 | 0.3 | 0.3 | 0.1 |
| 78.0 | A | 0.1 | 0.4 | 0.3 | 0.0 | 0.0 | 0.1 |
| 80.8 | A | 0.0 | 5.1 | 4.2 | 0.5 | 0.5 | 0.0 |
| 83.6 | A | 1.5 | 5.4 | 0.0 | 0.1 | 0.0 | 0.3 |
| 85.5 | A | 12.0 | 0.1 | 0.3 | 0.2 | 0.1 | 0.2 |
| 92.6 | A | 0.0 | 0.0 | 0.3 | 1.2 | 0.1 | 0.1 |
| 96.3 | A | 0.0 | 0.3 | 2.6 | 0.1 | 0.5 | 1.4 |
| 99.0 | A | 0.6 | 0.3 | 0.3 | 0.5 | 0.1 | 0.4 |
| 101.6 | A | 0.6 | 0.2 | 0.4 | 0.0 | 0.5 | 0.3 |
| 105.4 | A | 0.1 | 0.2 | 0.0 | 0.8 | 1.6 | 0.0 |
| 110.3 | A | 0.0 | 0.0 | 0.0 | 0.3 | 0.0 | 0.0 |
| 115.1 | A | 0.8 | 0.0 | 0.0 | 0.0 | 0.0 | 0.7 |
| 117.8 | A | 3.7 | 4.7 | 0.7 | 0.2 | 0.0 | 0.0 |
| 123.9 | A | 0.0 | 0.1 | 0.0 | 0.0 | 0.0 | 0.0 |
| 127.0 | A | 1.0 | 0.3 | 1.8 | 0.0 | 0.0 | 0.0 |
| 129.2 | A | 0.8 | 1.8 | 0.1 | 0.1 | 0.0 | 0.0 |
| 129.6 | A | 0.5 | 0.9 | 0.1 | 0.3 | 0.0 | 0.0 |
| 136.9 | A | 1.3 | 0.6 | 0.0 | 0.1 | 0.0 | 0.5 |
| 138.2 | A | 1.4 | 0.6 | 0.4 | 0.0 | 0.0 | 0.1 |
| 140.3 | A | 1.4 | 0.4 | 0.4 | 0.1 | 0.0 | 0.0 |
| 142.4 | A | 0.3 | 0.6 | 0.1 | 0.3 | 0.0 | 0.1 |
| 143.3 | A | 0.3 | 0.0 | 0.1 | 0.0 | 0.0 | 0.0 |
| 144.0 | A | 1.2 | 1.2 | 0.3 | 0.3 | 0.0 | 0.4 |
| 148.2 | A | 2.0 | 1.5 | 0.6 | 0.0 | 0.4 | 0.4 |
| 149.9 | A | 17.8 | 21.8 | 8.0 | 1.5 | 1.2 | 4.1 |
| 153.5 | A | 0.1 | 0.4 | 0.1 | 0.2 | 0.0 | 0.2 |
| 159.9 | A | 0.4 | 0.0 | 0.0 | 0.0 | 0.0 | 0.0 |
| 160.4 | A | 1.4 | 0.2 | 0.1 | 0.1 | 0.2 | 0.7 |
| 164.6 | A | 0.0 | 0.0 | 0.0 | 0.1 | 0.0 | 0.1 |
| 169.4 | A | 0.7 | 0.1 | 0.5 | 0.1 | 0.0 | 0.1 |
| 171.4 | A | 0.0 | 0.0 | 2.0 | 0.1 | 0.0 | 0.0 |
| 173.6 | A | 0.7 | 0.0 | 6.1 | 0.1 | 0.1 | 0.0 |
| 176.5 | A | 0.0 | 0.0 | 0.0 | 0.0 | 0.0 | 0.0 |
| 183.0 | A | 0.0 | 0.0 | 0.0 | 0.1 | 0.0 | 0.0 |
| 183.7 | A | 0.6 | 0.5 | 0.3 | 0.0 | 0.0 | 0.0 |
| 184.7 | A | 0.7 | 0.0 | 0.4 | 0.2 | 0.0 | 0.2 |
| 187.1 | A | 0.3 | 0.0 | 0.3 | 0.1 | 0.0 | 0.0 |
| 188.3 | A | 0.1 | 0.0 | 0.0 | 0.0 | 0.0 | 0.0 |
| 190.8 | A | 0.6 | 0.0 | 0.5 | 0.0 | 0.0 | 0.0 |
| 192.2 | A | 0.3 | 0.0 | 1.0 | 0.2 | 0.0 | 0.1 |
| 194.1 | A | 0.0 | 0.0 | 0.7 | 0.3 | 0.0 | 0.0 |
| 197.5 | A | 0.3 | 0.6 | 0.2 | 0.0 | 0.0 | 0.0 |
| 198.5 | A | 0.0 | 0.0 | 0.0 | 0.0 | 0.0 | 0.0 |
| 200.7 | A | 0.0 | 0.2 | 0.0 | 0.1 | 0.0 | 0.4 |
| 206.9 | A | 0.0 | 0.2 | 0.1 | 0.2 | 0.1 | 0.0 |
| 209.3 | A | 0.0 | 0.9 | 0.1 | 0.0 | 0.0 | 0.0 |
| 212.8 | A | 0.5 | 0.3 | 0.8 | 0.1 | 0.2 | 0.2 |
| 214.0 | A | 2.0 | 0.6 | 0.1 | 0.1 | 0.2 | 0.3 |
| 215.6 | A | 0.1 | 0.3 | 0.0 | 0.0 | 0.0 | 0.1 |
| 216.2 | A | 0.0 | 0.3 | 0.1 | 0.0 | 0.0 | 0.4 |
| 220.2 | A | 0.1 | 0.1 | 0.0 | 0.0 | 0.0 | 0.0 |
| 222.9 | A | 0.5 | 0.0 | 0.2 | 0.0 | 0.0 | 0.0 |
| 223.6 | A | 0.0 | 0.2 | 0.2 | 0.0 | 0.0 | 0.1 |
| 229.2 | A | 0.1 | 0.5 | 0.2 | 0.0 | 0.0 | 0.1 |
| 233.3 | A | 0.3 | 0.4 | 0.1 | 0.0 | 0.0 | 0.1 |
| 238.0 | A | 0.7 | 0.2 | 0.1 | 0.1 | 0.0 | 0.0 |
| 241.2 | A | 0.7 | 3.6 | 0.2 | 0.0 | 0.0 | 0.1 |
| 242.4 | A | 0.0 | 1.2 | 0.0 | 0.4 | 0.0 | 0.0 |
| 245.4 | A | 0.2 | 0.4 | 0.0 | 0.2 | 0.1 | 0.0 |
| 248.7 | A | 1.9 | 0.4 | 0.0 | 0.1 | 0.0 | 0.3 |
| 252.5 | A | 0.1 | 0.2 | 0.0 | 0.0 | 0.0 | 0.0 |
| 253.0 | A | 2.3 | 0.0 | 1.3 | 0.1 | 0.1 | 0.0 |
| 254.3 | A | 0.1 | 0.1 | 1.7 | 0.1 | 0.0 | 0.1 |
| 264.1 | A | 0.1 | 0.7 | 0.0 | 0.2 | 0.0 | 0.0 |
| 267.4 | A | 2.2 | 2.6 | 1.9 | 0.0 | 0.1 | 1.9 |
| 269.0 | A | 5.4 | 0.0 | 1.9 | 0.4 | 0.0 | 1.4 |
| 271.3 | A | 0.2 | 0.2 | 0.0 | 0.2 | 0.1 | 0.0 |
| 274.1 | A | 4.9 | 0.0 | 0.1 | 0.0 | 0.0 | 1.3 |
| 275.9 | A | 0.3 | 0.5 | 0.0 | 4.0 | 0.0 | 0.5 |
| 279.0 | A | 0.0 | 0.3 | 3.1 | 0.3 | 0.1 | 3.3 |
| 281.0 | A | 0.3 | 0.5 | 2.8 | 0.2 | 0.0 | 1.1 |
| 283.7 | A | 0.0 | 2.6 | 0.0 | 0.0 | 0.0 | 0.0 |
| 285.7 | A | 0.0 | 0.8 | 0.1 | 1.7 | 0.3 | 1.6 |
| 286.5 | A | 3.6 | 0.0 | 0.3 | 0.4 | 0.1 | 0.0 |
| 288.9 | A | 0.9 | 0.0 | 0.0 | 0.2 | 0.0 | 0.1 |
| 295.7 | A | 1.6 | 0.4 | 0.1 | 0.0 | 0.0 | 0.0 |
| 300.7 | A | 0.1 | 0.2 | 0.0 | 0.3 | 1.5 | 0.0 |
| 305.5 | A | 0.2 | 0.0 | 0.0 | 0.4 | 0.0 | 0.0 |
| 310.2 | A | 0.3 | 0.0 | 0.1 | 0.4 | 0.0 | 0.0 |
| 310.7 | A | 0.0 | 0.5 | 0.1 | 0.0 | 0.0 | 0.0 |
| 317.6 | A | 0.0 | 0.3 | 0.1 | 0.0 | 0.1 | 0.0 |
| 324.3 | A | 0.0 | 1.2 | 0.2 | 0.0 | 0.4 | 0.0 |
| 329.7 | A | 0.7 | 0.2 | 0.3 | 0.0 | 0.0 | 0.0 |
| 333.7 | A | 0.9 | 0.3 | 0.1 | 0.0 | 0.1 | 0.0 |
| 335.1 | A | 0.7 | 0.1 | 0.0 | 0.0 | 0.2 | 0.0 |
| 344.0 | A | 2.1 | 0.2 | 2.1 | 0.0 | 0.1 | 0.0 |
| 347.3 | A | 0.1 | 0.8 | 0.1 | 0.2 | 1.9 | 0.0 |
| 351.2 | A | 0.1 | 1.5 | 0.0 | 0.1 | 0.6 | 0.3 |
| 353.1 | A | 0.6 | 0.7 | 0.1 | 0.0 | 0.0 | 0.0 |
| 355.4 | A | 0.0 | 0.5 | 0.1 | 0.0 | 0.0 | 0.0 |
| 382.6 | A | 0.7 | 0.5 | 0.1 | 0.0 | 0.0 | 0.1 |
| 388.9 | A | 0.5 | 0.1 | 0.3 | 0.0 | 0.1 | 0.0 |
| 394.5 | A | 0.0 | 0.0 | 0.2 | 0.2 | 0.3 | 0.0 |
| 396.8 | A | 0.1 | 0.3 | 0.1 | 0.1 | 0.1 | 0.0 |
| 397.5 | A | 0.4 | 0.2 | 0.0 | 0.0 | 0.2 | 0.0 |
| 400.4 | A | 0.9 | 1.8 | 0.8 | 0.1 | 0.4 | 0.0 |
| 403.3 | A | 0.0 | 0.0 | 0.3 | 0.0 | 0.0 | 0.0 |
| 406.3 | A | 0.2 | 0.1 | 0.2 | 0.2 | 0.2 | 0.2 |
| 409.0 | A | 0.5 | 0.6 | 1.5 | 0.0 | 0.0 | 0.5 |
| 410.2 | A | 0.7 | 0.0 | 0.0 | 0.0 | 0.1 | 0.0 |
| 412.0 | A | 2.2 | 3.1 | 0.1 | 0.0 | 0.0 | 0.9 |
| 414.4 | A | 0.3 | 0.3 | 0.2 | 0.1 | 0.1 | 0.1 |
| 417.7 | A | 0.8 | 1.1 | 0.0 | 0.0 | 0.0 | 0.1 |
| 418.7 | A | 0.0 | 0.1 | 0.0 | 0.0 | 0.1 | 0.0 |
| 419.5 | A | 0.0 | 1.3 | 1.0 | 0.0 | 0.0 | 0.3 |
| 421.4 | A | 0.0 | 0.0 | 0.3 | 0.0 | 0.1 | 0.0 |
| 425.5 | A | 0.0 | 0.0 | 0.0 | 0.0 | 0.0 | 0.0 |
| 430.1 | A | 0.2 | 0.4 | 0.0 | 0.0 | 0.0 | 0.1 |
| 431.8 | A | 1.9 | 2.7 | 3.2 | 0.1 | 0.0 | 0.4 |
| 436.8 | A | 1.0 | 0.5 | 0.0 | 0.3 | 0.1 | 0.3 |
| 439.4 | A | 0.0 | 0.5 | 1.1 | 0.0 | 0.0 | 0.3 |
| 444.2 | A | 0.1 | 0.0 | 0.0 | 0.0 | 0.0 | 0.0 |
| 447.1 | A | 0.4 | 1.4 | 0.4 | 0.0 | 0.0 | 0.2 |
| 451.6 | A | 0.2 | 0.1 | 0.0 | 0.0 | 0.1 | 0.0 |
| 461.3 | A | 0.4 | 0.1 | 2.1 | 0.3 | 0.2 | 1.5 |
| 466.0 | A | 0.1 | 0.1 | 0.1 | 0.0 | 0.0 | 0.0 |
| 478.4 | A | 0.0 | 0.0 | 0.4 | 0.2 | 0.1 | 0.6 |
| 481.9 | A | 2.5 | 0.0 | 0.0 | 0.1 | 0.0 | 0.1 |
| 485.6 | A | 0.1 | 0.0 | 0.0 | 0.2 | 0.0 | 0.0 |
| 487.6 | A | 0.1 | 0.1 | 0.0 | 0.1 | 0.0 | 0.0 |
| 489.3 | A | 0.5 | 1.1 | 0.3 | 0.0 | 0.0 | 0.0 |
| 493.2 | A | 0.2 | 5.9 | 1.4 | 0.0 | 0.0 | 0.0 |
| 495.8 | A | 0.4 | 0.6 | 0.4 | 0.0 | 0.0 | 0.0 |
| 502.0 | A | 38.7 | 28.9 | 39.8 | 0.0 | 0.0 | 0.0 |
| 567.7 | A | 0.0 | 0.1 | 0.0 | 0.0 | 0.0 | 0.1 |
| 575.2 | A | 0.0 | 0.0 | 0.0 | 0.0 | 0.0 | 0.0 |
| 583.7 | A | 0.0 | 0.0 | 0.0 | 0.0 | 0.1 | 0.0 |
| 588.7 | A | 0.0 | 0.0 | 0.0 | 0.0 | 0.0 | 0.1 |
| 591.6 | A | 0.0 | 0.0 | 0.0 | 0.0 | 0.0 | 0.0 |
| 613.1 | A | 0.0 | 0.0 | 0.0 | 0.0 | 0.1 | 0.0 |
| 622.5 | A | 0.0 | 0.0 | 0.0 | 0.0 | 0.0 | 0.0 |
| 634.8 | A | 0.0 | 0.0 | 0.0 | 0.0 | 0.0 | 0.0 |
| 637.4 | A | 0.1 | 0.1 | 0.0 | 0.0 | 0.0 | 0.0 |
| 659.0 | A | 0.1 | 0.0 | 0.0 | 0.0 | 0.0 | 0.0 |
| 666.7 | A | 0.0 | 0.0 | 0.0 | 0.0 | 0.0 | 0.0 |
| 668.2 | A | 0.0 | 0.2 | 0.4 | 0.0 | 0.0 | 0.0 |
| 672.3 | A | 0.0 | 0.0 | 0.1 | 0.0 | 0.1 | 0.0 |
| 676.1 | A | 0.0 | 0.0 | 0.0 | 0.0 | 0.0 | 0.0 |
| 678.8 | A | 0.0 | 0.0 | 0.0 | 0.0 | 0.0 | 0.0 |
| 683.1 | A | 0.0 | 0.0 | 0.0 | 0.0 | 0.0 | 0.0 |
| 686.1 | A | 0.0 | 0.0 | 0.0 | 0.0 | 0.0 | 0.0 |
| 688.8 | A | 0.1 | 0.0 | 0.0 | 0.0 | 0.0 | 0.1 |
| 699.5 | A | 0.0 | 0.0 | 0.0 | 0.0 | 0.1 | 0.0 |
| 700.7 | A | 0.1 | 0.0 | 0.0 | 0.0 | 0.0 | 0.0 |
| 710.9 | A | 0.0 | 0.0 | 0.0 | 0.0 | 0.0 | 0.0 |
| 722.3 | A | 0.0 | 0.0 | 0.0 | 0.0 | 0.0 | 0.0 |
| 731.3 | A | 0.0 | 0.0 | 0.0 | 0.0 | 0.0 | 0.0 |
| 737.3 | A | 0.0 | 0.0 | 0.0 | 0.0 | 0.0 | 0.0 |
| 743.5 | A | 0.0 | 0.0 | 0.0 | 0.0 | 0.0 | 0.0 |
| 775.9 | A | 0.3 | 0.1 | 0.1 | 0.0 | 0.0 | 0.0 |
| 779.1 | A | 0.1 | 0.2 | 0.3 | 0.0 | 0.0 | 0.0 |
| 793.9 | A | 0.1 | 0.0 | 0.0 | 0.0 | 0.0 | 0.1 |
| 800.9 | A | 0.5 | 0.1 | 0.3 | 0.1 | 0.0 | 0.4 |
| 802.4 | A | 0.0 | 0.0 | 0.4 | 0.8 | 0.0 | 0.1 |
| 809.2 | A | 0.9 | 0.1 | 0.9 | 0.0 | 0.0 | 0.3 |
| 812.1 | A | 0.1 | 0.0 | 0.8 | 0.2 | 0.0 | 0.0 |
| 815.5 | A | 0.0 | 0.0 | 0.0 | 0.1 | 0.1 | 0.0 |
| 826.4 | A | 0.0 | 0.0 | 0.1 | 0.3 | 0.0 | 0.0 |
| 832.1 | A | 0.0 | 0.2 | 1.2 | 0.0 | 0.0 | 0.2 |
| 833.9 | A | 0.1 | 0.1 | 0.1 | 0.0 | 0.0 | 0.2 |

The polar modes' values are for transverse waves, and a geometry that makes a longitudinal or an oblique wave would shift them.

The Raman tensors are static ones, which hold for a laser well below the crystal's electronic transitions. On its k-mesh, r²SCAN+rVV10 gives a gap of 1.67 eV and a smallest direct gap of 2.01 eV. The r²SCAN run for the field gives a gap of 1.68 eV on its own mesh. The laser's 2.33 eV is above every gap calculated here, so the crystal is likely to absorb the light and scatter it resonantly.

These gaps are only a guide to where absorption starts, since semilocal functionals tend to make gaps too small, a k-mesh can miss the band edges, and excitons are left out. The modes' frequencies and symmetries don't depend on the laser, but the strengths are those of scattering far from resonance, and a spectrum measured with this laser may have different ones.

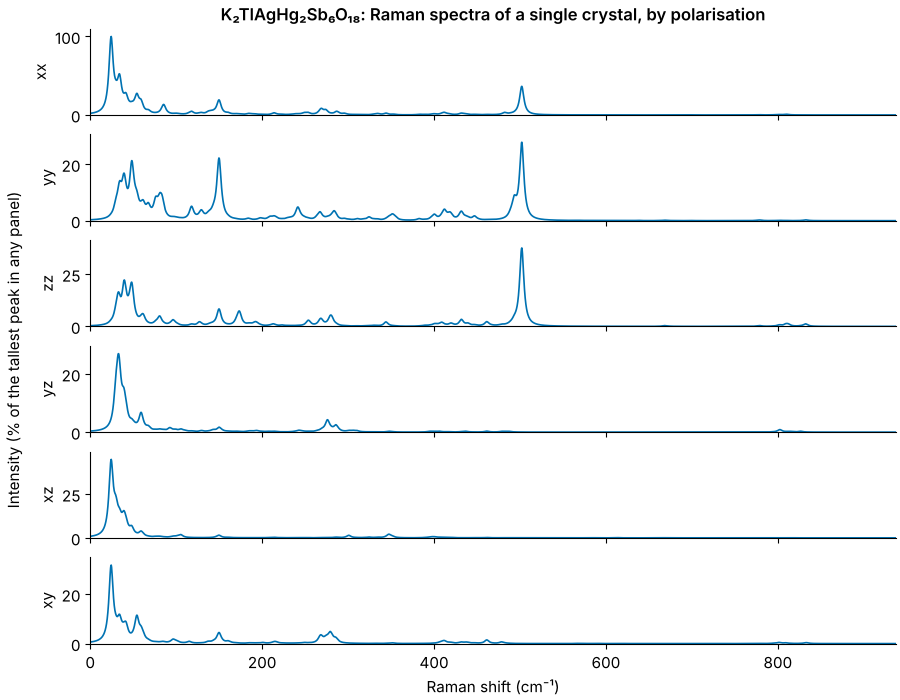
The Raman spectra of a single crystal of ordering F1-1 (P1) at 532 nm and 300 K, with resonance left out. Each panel's two letters are the Cartesian axes along which the incoming and the scattered light are polarised, and each has its own scale. Lines are drawn 6 cm⁻¹ wide.

## Ordering F1-26 (Cc)

It stands for 29% of the polymorph at 300 K. Its modes are its own, so what follows isn't averaged with other orderings.

The modes are from r²SCAN+rVV10, and the response to a field from r²SCAN, in our DFT code.

A single crystal shows a mode's Raman tensor entry by entry. With the laser polarised along i and the analyser along j, a line's area goes as the square of the entry ij, summed over a degenerate mode's partners, times (ν₀ − ν)⁴ (n + 1)/ν, as in a powder. So turning the crystal sorts the lines by symmetry. The tensors are those calculated for the Raman spectrum, in the Cartesian axes of the relaxed cell, and are printed in its log.

The largest area is that of the mode at 39 cm⁻¹ (A″) in the geometry yz, where the squared entry is 1.1802 Å⁴/amu. With that as 100, at 532 nm and 300 K, the areas are:

| cm⁻¹ | Symmetry | xx | yy | zz | yz | xz | xy |
| --- | --- | --- | --- | --- | --- | --- | --- |
| 20.9 | A′ | 5.5 | 15.8 | 35.7 | 0.0 | 2.8 | 0.0 |
| 21.4 | A″ | 0.0 | 0.0 | 0.0 | 19.7 | 0.0 | 0.0 |
| 29.3 | A″ | 0.0 | 0.0 | 0.0 | 0.1 | 0.0 | 0.0 |
| 30.0 | A′ | 0.1 | 0.8 | 2.9 | 0.0 | 0.2 | 0.0 |
| 31.2 | A′ | 0.0 | 24.7 | 8.2 | 0.0 | 0.5 | 0.0 |
| 31.8 | A″ | 0.0 | 0.0 | 0.0 | 6.4 | 0.0 | 0.0 |
| 35.2 | A′ | 0.4 | 3.3 | 0.7 | 0.0 | 9.5 | 0.0 |
| 38.6 | A″ | 0.0 | 0.0 | 0.0 | 100.0 | 0.0 | 0.0 |
| 43.7 | A′ | 0.3 | 0.1 | 0.6 | 0.0 | 60.2 | 0.0 |
| 48.4 | A″ | 0.0 | 0.0 | 0.0 | 0.9 | 0.0 | 0.5 |
| 49.4 | A′ | 0.9 | 1.9 | 1.5 | 0.0 | 2.8 | 0.0 |
| 52.2 | A″ | 0.0 | 0.0 | 0.0 | 39.1 | 0.0 | 0.0 |
| 56.3 | A′ | 0.8 | 78.9 | 7.6 | 0.0 | 1.0 | 0.0 |
| 57.2 | A′ | 0.1 | 3.5 | 0.2 | 0.0 | 1.3 | 0.0 |
| 59.2 | A′ | 1.5 | 15.7 | 17.9 | 0.0 | 0.4 | 0.0 |
| 59.6 | A″ | 0.0 | 0.0 | 0.0 | 8.9 | 0.0 | 0.1 |
| 62.2 | A″ | 0.0 | 0.0 | 0.0 | 2.5 | 0.0 | 1.3 |
| 62.7 | A′ | 1.7 | 2.2 | 2.9 | 0.0 | 0.2 | 0.0 |
| 66.8 | A′ | 0.3 | 1.7 | 0.4 | 0.0 | 0.2 | 0.0 |
| 75.3 | A″ | 0.0 | 0.0 | 0.0 | 0.5 | 0.0 | 0.0 |
| 83.0 | A″ | 0.0 | 0.0 | 0.0 | 2.4 | 0.0 | 0.0 |
| 89.6 | A″ | 0.0 | 0.0 | 0.0 | 0.0 | 0.0 | 0.1 |
| 90.3 | A″ | 0.0 | 0.0 | 0.0 | 1.2 | 0.0 | 0.1 |
| 94.8 | A′ | 0.0 | 0.1 | 0.4 | 0.0 | 0.0 | 0.0 |
| 99.2 | A′ | 0.0 | 0.1 | 0.0 | 0.0 | 0.0 | 0.0 |
| 103.4 | A′ | 0.0 | 0.0 | 0.1 | 0.0 | 1.6 | 0.0 |
| 104.7 | A″ | 0.0 | 0.0 | 0.0 | 1.7 | 0.0 | 0.0 |
| 111.8 | A″ | 0.0 | 0.0 | 0.0 | 0.0 | 0.0 | 0.2 |
| 114.5 | A′ | 3.5 | 1.7 | 1.3 | 0.0 | 0.0 | 0.0 |
| 119.6 | A″ | 0.0 | 0.0 | 0.0 | 2.4 | 0.0 | 0.2 |
| 121.1 | A″ | 0.0 | 0.0 | 0.0 | 1.4 | 0.0 | 0.4 |
| 126.6 | A″ | 0.0 | 0.0 | 0.0 | 0.0 | 0.0 | 0.3 |
| 128.3 | A′ | 9.5 | 2.1 | 9.5 | 0.0 | 0.0 | 0.0 |
| 130.4 | A′ | 0.0 | 0.0 | 0.0 | 0.0 | 0.0 | 0.0 |
| 135.4 | A′ | 0.3 | 0.2 | 0.0 | 0.0 | 0.0 | 0.0 |
| 136.5 | A′ | 3.4 | 3.2 | 2.2 | 0.0 | 0.0 | 0.0 |
| 136.9 | A″ | 0.0 | 0.0 | 0.0 | 0.0 | 0.0 | 0.0 |
| 141.6 | A′ | 0.3 | 1.1 | 0.4 | 0.0 | 0.0 | 0.0 |
| 144.1 | A″ | 0.0 | 0.0 | 0.0 | 0.0 | 0.0 | 0.4 |
| 146.3 | A″ | 0.0 | 0.0 | 0.0 | 0.1 | 0.0 | 0.0 |
| 146.9 | A′ | 1.8 | 0.2 | 3.7 | 0.0 | 0.0 | 0.0 |
| 154.5 | A″ | 0.0 | 0.0 | 0.0 | 0.3 | 0.0 | 0.0 |
| 157.7 | A′ | 0.9 | 1.6 | 45.7 | 0.0 | 0.0 | 0.0 |
| 158.5 | A″ | 0.0 | 0.0 | 0.0 | 0.0 | 0.0 | 0.0 |
| 160.4 | A″ | 0.0 | 0.0 | 0.0 | 0.2 | 0.0 | 0.0 |
| 164.6 | A″ | 0.0 | 0.0 | 0.0 | 0.1 | 0.0 | 0.0 |
| 166.6 | A″ | 0.0 | 0.0 | 0.0 | 0.0 | 0.0 | 0.0 |
| 166.6 | A′ | 0.0 | 0.0 | 0.3 | 0.0 | 0.0 | 0.0 |
| 170.8 | A′ | 0.7 | 0.0 | 1.2 | 0.0 | 0.0 | 0.0 |
| 178.2 | A′ | 0.2 | 0.0 | 0.2 | 0.0 | 0.0 | 0.0 |
| 180.1 | A″ | 0.0 | 0.0 | 0.0 | 0.0 | 0.0 | 0.4 |
| 183.2 | A′ | 0.2 | 0.3 | 0.1 | 0.0 | 0.0 | 0.0 |
| 185.6 | A′ | 2.0 | 0.1 | 3.3 | 0.0 | 0.0 | 0.0 |
| 187.5 | A″ | 0.0 | 0.0 | 0.0 | 0.3 | 0.0 | 0.6 |
| 190.1 | A″ | 0.0 | 0.0 | 0.0 | 0.1 | 0.0 | 0.1 |
| 192.8 | A′ | 0.1 | 0.0 | 0.1 | 0.0 | 0.0 | 0.0 |
| 193.6 | A″ | 0.0 | 0.0 | 0.0 | 0.0 | 0.0 | 0.0 |
| 194.9 | A′ | 0.1 | 0.0 | 0.0 | 0.0 | 0.1 | 0.0 |
| 197.9 | A′ | 0.5 | 0.1 | 2.4 | 0.0 | 0.0 | 0.0 |
| 200.0 | A″ | 0.0 | 0.0 | 0.0 | 0.1 | 0.0 | 0.0 |
| 200.7 | A′ | 0.0 | 0.1 | 0.1 | 0.0 | 0.0 | 0.0 |
| 206.8 | A″ | 0.0 | 0.0 | 0.0 | 0.0 | 0.0 | 0.2 |
| 209.9 | A′ | 0.0 | 0.1 | 0.0 | 0.0 | 1.1 | 0.0 |
| 210.8 | A″ | 0.0 | 0.0 | 0.0 | 0.1 | 0.0 | 0.0 |
| 212.2 | A′ | 0.1 | 0.1 | 0.4 | 0.0 | 0.0 | 0.0 |
| 214.8 | A″ | 0.0 | 0.0 | 0.0 | 0.1 | 0.0 | 0.3 |
| 219.7 | A″ | 0.0 | 0.0 | 0.0 | 0.0 | 0.0 | 0.5 |
| 224.0 | A′ | 0.0 | 0.1 | 1.2 | 0.0 | 0.1 | 0.0 |
| 224.1 | A″ | 0.0 | 0.0 | 0.0 | 0.0 | 0.0 | 0.0 |
| 229.9 | A″ | 0.0 | 0.0 | 0.0 | 0.0 | 0.0 | 0.0 |
| 230.8 | A′ | 0.5 | 0.0 | 0.0 | 0.0 | 0.3 | 0.0 |
| 232.0 | A″ | 0.0 | 0.0 | 0.0 | 0.2 | 0.0 | 0.1 |
| 236.4 | A′ | 0.2 | 2.2 | 0.6 | 0.0 | 0.0 | 0.0 |
| 237.3 | A″ | 0.0 | 0.0 | 0.0 | 0.0 | 0.0 | 0.1 |
| 243.7 | A′ | 0.0 | 0.8 | 0.5 | 0.0 | 0.0 | 0.0 |
| 246.7 | A′ | 0.9 | 4.8 | 2.1 | 0.0 | 0.1 | 0.0 |
| 251.6 | A′ | 2.1 | 0.4 | 0.7 | 0.0 | 0.0 | 0.0 |
| 254.7 | A′ | 1.2 | 0.0 | 0.1 | 0.0 | 0.2 | 0.0 |
| 257.7 | A″ | 0.0 | 0.0 | 0.0 | 0.0 | 0.0 | 0.0 |
| 259.6 | A′ | 0.0 | 0.0 | 0.1 | 0.0 | 0.0 | 0.0 |
| 261.5 | A′ | 0.4 | 0.5 | 0.1 | 0.0 | 0.1 | 0.0 |
| 264.4 | A″ | 0.0 | 0.0 | 0.0 | 0.8 | 0.0 | 1.5 |
| 266.3 | A″ | 0.0 | 0.0 | 0.0 | 0.1 | 0.0 | 0.2 |
| 271.8 | A″ | 0.0 | 0.0 | 0.0 | 7.2 | 0.0 | 0.1 |
| 273.7 | A′ | 6.3 | 0.1 | 10.4 | 0.0 | 0.1 | 0.0 |
| 275.1 | A″ | 0.0 | 0.0 | 0.0 | 2.4 | 0.0 | 0.2 |
| 275.1 | A′ | 0.9 | 0.0 | 10.6 | 0.0 | 0.0 | 0.0 |
| 280.8 | A″ | 0.0 | 0.0 | 0.0 | 0.1 | 0.0 | 0.1 |
| 283.0 | A″ | 0.0 | 0.0 | 0.0 | 0.0 | 0.0 | 1.2 |
| 285.3 | A″ | 0.0 | 0.0 | 0.0 | 0.0 | 0.0 | 7.1 |
| 288.9 | A′ | 0.0 | 0.1 | 0.3 | 0.0 | 0.1 | 0.0 |
| 290.8 | A′ | 1.0 | 0.0 | 0.0 | 0.0 | 0.0 | 0.0 |
| 295.0 | A′ | 7.6 | 0.2 | 0.7 | 0.0 | 0.0 | 0.0 |
| 302.2 | A″ | 0.0 | 0.0 | 0.0 | 1.5 | 0.0 | 0.1 |
| 302.7 | A′ | 0.3 | 0.0 | 0.2 | 0.0 | 0.6 | 0.0 |
| 303.1 | A″ | 0.0 | 0.0 | 0.0 | 0.5 | 0.0 | 0.9 |
| 314.5 | A″ | 0.0 | 0.0 | 0.0 | 0.4 | 0.0 | 0.0 |
| 315.5 | A″ | 0.0 | 0.0 | 0.0 | 0.0 | 0.0 | 0.5 |
| 321.3 | A′ | 0.1 | 0.4 | 0.4 | 0.0 | 0.0 | 0.0 |
| 327.2 | A″ | 0.0 | 0.0 | 0.0 | 0.1 | 0.0 | 0.0 |
| 336.7 | A″ | 0.0 | 0.0 | 0.0 | 0.0 | 0.0 | 0.0 |
| 338.0 | A″ | 0.0 | 0.0 | 0.0 | 0.0 | 0.0 | 0.0 |
| 338.4 | A′ | 0.6 | 0.1 | 0.4 | 0.0 | 0.2 | 0.0 |
| 340.9 | A′ | 2.7 | 8.3 | 0.4 | 0.0 | 0.0 | 0.0 |
| 349.4 | A′ | 0.1 | 3.2 | 0.4 | 0.0 | 0.3 | 0.0 |
| 350.7 | A′ | 0.0 | 0.0 | 0.0 | 0.0 | 1.1 | 0.0 |
| 354.4 | A′ | 0.3 | 0.4 | 0.1 | 0.0 | 0.1 | 0.0 |
| 384.8 | A′ | 0.0 | 0.1 | 0.1 | 0.0 | 0.1 | 0.0 |
| 391.3 | A′ | 0.0 | 0.6 | 0.2 | 0.0 | 0.1 | 0.0 |
| 391.4 | A′ | 0.0 | 1.9 | 0.0 | 0.0 | 0.1 | 0.0 |
| 398.6 | A″ | 0.0 | 0.0 | 0.0 | 0.0 | 0.0 | 0.0 |
| 398.9 | A′ | 0.4 | 2.6 | 1.6 | 0.0 | 0.1 | 0.0 |
| 399.7 | A′ | 0.5 | 3.4 | 1.7 | 0.0 | 0.0 | 0.0 |
| 400.5 | A″ | 0.0 | 0.0 | 0.0 | 0.8 | 0.0 | 0.0 |
| 405.8 | A″ | 0.0 | 0.0 | 0.0 | 0.0 | 0.0 | 0.0 |
| 410.9 | A′ | 0.0 | 2.6 | 0.1 | 0.0 | 0.7 | 0.0 |
| 412.1 | A″ | 0.0 | 0.0 | 0.0 | 0.1 | 0.0 | 0.1 |
| 413.8 | A″ | 0.0 | 0.0 | 0.0 | 0.2 | 0.0 | 0.1 |
| 415.5 | A″ | 0.0 | 0.0 | 0.0 | 0.1 | 0.0 | 0.1 |
| 416.4 | A′ | 0.1 | 0.7 | 0.0 | 0.0 | 0.0 | 0.0 |
| 418.9 | A′ | 0.1 | 0.0 | 1.2 | 0.0 | 0.3 | 0.0 |
| 420.8 | A′ | 0.7 | 0.1 | 1.2 | 0.0 | 0.0 | 0.0 |
| 421.2 | A″ | 0.0 | 0.0 | 0.0 | 0.1 | 0.0 | 0.0 |
| 423.2 | A″ | 0.0 | 0.0 | 0.0 | 0.5 | 0.0 | 0.0 |
| 426.3 | A′ | 0.4 | 3.7 | 2.5 | 0.0 | 0.0 | 0.0 |
| 426.8 | A″ | 0.0 | 0.0 | 0.0 | 0.3 | 0.0 | 0.0 |
| 431.5 | A″ | 0.0 | 0.0 | 0.0 | 0.0 | 0.0 | 0.2 |
| 434.9 | A′ | 0.2 | 0.3 | 0.7 | 0.0 | 0.0 | 0.0 |
| 443.2 | A″ | 0.0 | 0.0 | 0.0 | 0.1 | 0.0 | 0.0 |
| 446.7 | A″ | 0.0 | 0.0 | 0.0 | 0.0 | 0.0 | 0.0 |
| 455.5 | A″ | 0.0 | 0.0 | 0.0 | 0.0 | 0.0 | 0.1 |
| 462.2 | A″ | 0.0 | 0.0 | 0.0 | 0.5 | 0.0 | 0.0 |
| 464.4 | A″ | 0.0 | 0.0 | 0.0 | 0.0 | 0.0 | 0.0 |
| 475.3 | A″ | 0.0 | 0.0 | 0.0 | 0.4 | 0.0 | 0.1 |
| 475.8 | A′ | 9.9 | 0.1 | 0.0 | 0.0 | 0.1 | 0.0 |
| 485.3 | A″ | 0.0 | 0.0 | 0.0 | 0.3 | 0.0 | 0.0 |
| 486.2 | A′ | 8.6 | 23.1 | 3.4 | 0.0 | 0.1 | 0.0 |
| 491.2 | A″ | 0.0 | 0.0 | 0.0 | 0.4 | 0.0 | 0.0 |
| 492.0 | A′ | 8.6 | 0.0 | 3.1 | 0.0 | 0.0 | 0.0 |
| 496.1 | A′ | 4.8 | 0.9 | 9.3 | 0.0 | 0.0 | 0.0 |
| 504.5 | A′ | 38.2 | 26.4 | 48.3 | 0.0 | 0.0 | 0.0 |
| 580.2 | A″ | 0.0 | 0.0 | 0.0 | 0.0 | 0.0 | 0.0 |
| 585.0 | A″ | 0.0 | 0.0 | 0.0 | 0.0 | 0.0 | 0.0 |
| 586.3 | A′ | 0.0 | 0.0 | 0.0 | 0.0 | 0.0 | 0.0 |
| 601.0 | A″ | 0.0 | 0.0 | 0.0 | 0.0 | 0.0 | 0.0 |
| 605.1 | A′ | 0.0 | 0.0 | 0.0 | 0.0 | 0.0 | 0.0 |
| 615.2 | A′ | 0.0 | 0.0 | 0.0 | 0.0 | 0.8 | 0.0 |
| 620.5 | A″ | 0.0 | 0.0 | 0.0 | 0.0 | 0.0 | 0.2 |
| 635.0 | A″ | 0.0 | 0.0 | 0.0 | 0.2 | 0.0 | 0.0 |
| 643.0 | A″ | 0.0 | 0.0 | 0.0 | 0.0 | 0.0 | 0.0 |
| 654.6 | A′ | 0.0 | 0.0 | 0.0 | 0.0 | 0.0 | 0.0 |
| 660.0 | A′ | 0.0 | 0.1 | 0.0 | 0.0 | 0.0 | 0.0 |
| 664.3 | A′ | 0.0 | 0.0 | 0.0 | 0.0 | 0.0 | 0.0 |
| 667.9 | A′ | 0.0 | 0.0 | 0.9 | 0.0 | 0.0 | 0.0 |
| 675.0 | A″ | 0.0 | 0.0 | 0.0 | 0.1 | 0.0 | 0.0 |
| 682.3 | A″ | 0.0 | 0.0 | 0.0 | 0.1 | 0.0 | 0.0 |
| 682.9 | A′ | 0.0 | 0.0 | 0.1 | 0.0 | 0.1 | 0.0 |
| 683.9 | A′ | 0.0 | 0.0 | 0.0 | 0.0 | 0.0 | 0.0 |
| 689.4 | A″ | 0.0 | 0.0 | 0.0 | 0.1 | 0.0 | 0.0 |
| 699.1 | A″ | 0.0 | 0.0 | 0.0 | 0.0 | 0.0 | 0.0 |
| 707.6 | A′ | 0.0 | 0.0 | 0.0 | 0.0 | 0.1 | 0.0 |
| 707.7 | A″ | 0.0 | 0.0 | 0.0 | 0.0 | 0.0 | 0.2 |
| 719.8 | A′ | 0.1 | 0.0 | 0.1 | 0.0 | 0.0 | 0.0 |
| 739.7 | A″ | 0.0 | 0.0 | 0.0 | 0.0 | 0.0 | 0.0 |
| 739.8 | A′ | 0.0 | 0.0 | 0.1 | 0.0 | 0.0 | 0.0 |
| 740.6 | A′ | 0.0 | 0.0 | 0.1 | 0.0 | 0.0 | 0.0 |
| 774.5 | A′ | 1.4 | 0.6 | 2.6 | 0.0 | 0.0 | 0.0 |
| 777.7 | A′ | 0.0 | 0.0 | 0.2 | 0.0 | 0.0 | 0.0 |
| 792.1 | A″ | 0.0 | 0.0 | 0.0 | 0.0 | 0.0 | 0.4 |
| 796.5 | A″ | 0.0 | 0.0 | 0.0 | 1.2 | 0.0 | 0.0 |
| 799.9 | A″ | 0.0 | 0.0 | 0.0 | 0.1 | 0.0 | 0.0 |
| 806.2 | A′ | 0.6 | 0.2 | 4.5 | 0.0 | 0.0 | 0.0 |
| 806.2 | A″ | 0.0 | 0.0 | 0.0 | 0.0 | 0.0 | 0.0 |
| 818.2 | A″ | 0.0 | 0.0 | 0.0 | 0.9 | 0.0 | 0.0 |
| 820.2 | A′ | 0.1 | 0.3 | 0.4 | 0.0 | 0.0 | 0.0 |
| 824.3 | A″ | 0.0 | 0.0 | 0.0 | 0.1 | 0.0 | 0.3 |
| 833.9 | A′ | 0.1 | 0.1 | 1.6 | 0.0 | 0.0 | 0.0 |

The polar modes' values are for transverse waves, and a geometry that makes a longitudinal or an oblique wave would shift them.

The Raman tensors are static ones, which hold for a laser well below the crystal's electronic transitions. On its k-mesh, r²SCAN+rVV10 gives a gap of 1.56 eV and a smallest direct gap of 1.63 eV. The r²SCAN run for the field gives a gap of 1.58 eV on its own mesh. The laser's 2.33 eV is above every gap calculated here, so the crystal is likely to absorb the light and scatter it resonantly.

These gaps are only a guide to where absorption starts, since semilocal functionals tend to make gaps too small, a k-mesh can miss the band edges, and excitons are left out. The modes' frequencies and symmetries don't depend on the laser, but the strengths are those of scattering far from resonance, and a spectrum measured with this laser may have different ones.

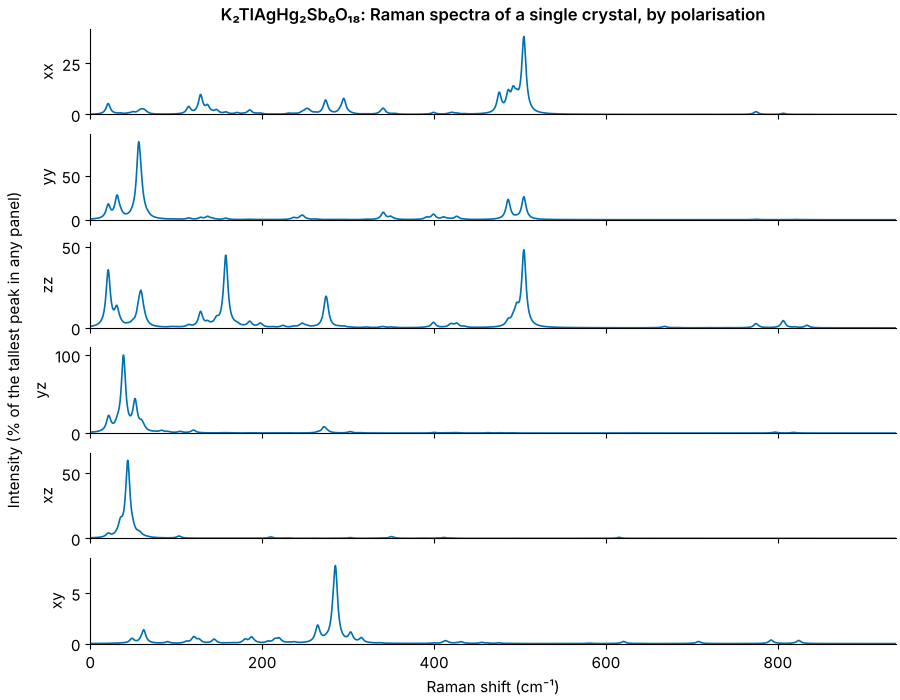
The Raman spectra of a single crystal of ordering F1-26 (Cc) at 532 nm and 300 K, with resonance left out. Each panel's two letters are the Cartesian axes along which the incoming and the scattered light are polarised, and each has its own scale. Lines are drawn 6 cm⁻¹ wide.
